# Bound pairs of defects: SbWS4F, polymorph S2

The nominal charges in SbWS4F are Sb +3, W +6, S -2 and F -1.

Defects of opposite charge attract, and two antisites that undo each other can sit side by side. So the cheapest neutral exchanges or pairs of vacancies were put in one cell and relaxed, the first on its chosen site and the second on the nearest site of its kind. A vacancy near its own interstitial wasn't tried. Such a pair may heal, but where it doesn't it can be much cheaper than the two apart. Such a cell is neutral, but its dipole still meets its images. That is taken away as for two point charges, of the size that the two have when apart, in the static permittivity, and half of it joins the error bar, taken at their nominal charges if those are larger.

The supercell of 84 atoms, the settings of VASP's r²SCAN+rVV10, the formation energy and the crystal's chemical potentials are those of the native point defects. There the perfect cell's energy was −1409.9047 eV, and HSE06's band edges gave E_v = 3.355 eV and a gap of 2.32 eV.

## The F-on-S antisite with the S-on-F antisite

The two sites are 3.75 Å apart in the perfect crystal. VASP printed this energy after each step of the relaxation, in eV, and then these last iterations.

```
   1 F= -.14039454E+04 E0= -.14039454E+04  d E =-.341533E-11
   1 F= -.14064492E+04 E0= -.14064492E+04  d E =-.140645E+04
   2 F= -.14071578E+04 E0= -.14071578E+04  d E =-.140716E+04
   3 F= -.14072706E+04 E0= -.14072706E+04  d E =-.140727E+04
   4 F= -.14073424E+04 E0= -.14073424E+04  d E =-.140734E+04
   5 F= -.14073970E+04 E0= -.14073970E+04  d E =-.140740E+04
   6 F= -.14074700E+04 E0= -.14074700E+04  d E =-.140747E+04
   7 F= -.14075189E+04 E0= -.14075189E+04  d E =-.140752E+04
   8 F= -.14075383E+04 E0= -.14075383E+04  d E =-.140754E+04
   9 F= -.14075996E+04 E0= -.14075996E+04  d E =-.140760E+04
  10 F= -.14076384E+04 E0= -.14076384E+04  d E =-.140764E+04
  11 F= -.14076668E+04 E0= -.14076668E+04  d E =-.140767E+04
  12 F= -.14076953E+04 E0= -.14076952E+04  d E =-.140770E+04
  13 F= -.14077155E+04 E0= -.14077154E+04  d E =-.140772E+04
  14 F= -.14077461E+04 E0= -.14077460E+04  d E =-.140775E+04
  15 F= -.14078178E+04 E0= -.14078178E+04  d E =-.140782E+04
  16 F= -.14079442E+04 E0= -.14079442E+04  d E =-.140794E+04
  17 F= -.14081051E+04 E0= -.14081051E+04  d E =-.140811E+04
  18 F= -.14082077E+04 E0= -.14082077E+04  d E =-.140821E+04
  19 F= -.14083857E+04 E0= -.14083857E+04  d E =-.140839E+04
  20 F= -.14085717E+04 E0= -.14085717E+04  d E =-.140857E+04
  21 F= -.14086881E+04 E0= -.14086881E+04  d E =-.140869E+04
  22 F= -.14087509E+04 E0= -.14087509E+04  d E =-.140875E+04
  23 F= -.14087829E+04 E0= -.14087829E+04  d E =-.140878E+04
  24 F= -.14087986E+04 E0= -.14087986E+04  d E =-.140880E+04
  25 F= -.14088134E+04 E0= -.14088134E+04  d E =-.140881E+04
  26 F= -.14088226E+04 E0= -.14088226E+04  d E =-.140882E+04
  27 F= -.14088297E+04 E0= -.14088297E+04  d E =-.140883E+04
  28 F= -.14088340E+04 E0= -.14088340E+04  d E =-.140883E+04
   1 F= -.14088358E+04 E0= -.14088358E+04  d E =-.104082E-11
   1 F= -.14086048E+04 E0= -.14086048E+04  d E =-.784554E-16
   1 F= -.14088354E+04 E0= -.14088354E+04  d E =-.354410E-36

       N       E                     dE             d eps       ncg     rms          rms(c)
...
DAV:   7    -0.140888681521E+04   -0.32310E-01   -0.60476E-01   576   0.152E+00    0.236E+00
DAV:   8    -0.140882941848E+04    0.57397E-01   -0.34067E-01   792   0.185E+00    0.129E+00
DAV:   9    -0.140883651692E+04   -0.70984E-02   -0.91703E-02   560   0.593E-01    0.619E-01
DAV:  10    -0.140883570363E+04    0.81329E-03   -0.82206E-03   728   0.234E-01    0.388E-01
DAV:  11    -0.140883541947E+04    0.28416E-03   -0.35445E-03   560   0.150E-01    0.206E-01
DAV:  12    -0.140883544084E+04   -0.21368E-04   -0.51912E-04   400   0.666E-02
   1 F= -.14088354E+04 E0= -.14088354E+04  d E =-.354410E-36

  free  energy   TOTEN  =     -1408.83544084 eV
  energy  without entropy=    -1408.83544084  energy(sigma->0) =    -1408.83544084
```

With the other k-point the same atoms gave this.

```
   1 F= -.14088345E+04 E0= -.14088345E+04  d E =-.194528E-24
```

Among the native defects, the two relaxed states gave these values.

| State | E_defect − E_perfect (eV) | Far atoms' constant (V) | E_corr (eV) | E_f against the pure elements, at E_F = 0 (eV) |
|---|---|---|---|---|
| F-on-S antisite at 0 | 2.593 | 0.000 | 0.000 | −2.43 |
| S-on-F antisite at 0 | −0.813 | 0.000 | 0.000 | 4.21 |

The pair's cell lies −1408.8354 − (−1409.9047) = 1.069 eV from the perfect one, and its largest force ended at 0.090 eV/Å. The relaxation and the second sampling of k took 73 min of wall time on 16 CPU cores. Far apart the two are cheapest at charges 0 and 0, where they cost (2.593) + (0.000) + (−0.813) + (0.000) = 1.780 eV, counting each one's difference and its correction. Their binding energy is 1.780 − (1.069) = 0.71 ± 0.05 eV, where a positive value means that they attract. The error bar covers the k-points, the corrections and the three relaxations, and leaves out strain between images and the functional. An exchange adds and removes nothing, so the pair costs 1.07 eV under any conditions.

At the undoped crystal's Fermi level at 600 K a lone defect can take another charge. In their lowest charges there, the two cost 1.45 eV when fixed by the rival phases, so against those the neutral pair is bound by 0.38 eV. A charged pair wasn't tried, and could bind more.

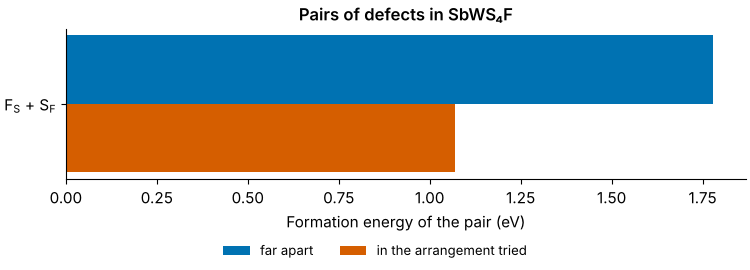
Each neutral pair's formation energy with its two defects far apart, and with the second on the nearest site of its kind to the first one's chosen site, which needn't be the closest pair in the crystal. The difference is their binding energy. A subscript is the site.

One arrangement of each pair was tried: the first defect on its chosen site, and the second on the nearest to that, which needn't be its own best. Another may bind more strongly.
